# Raman spectra of a single crystal: YbTi6CoSbAuF36, polymorph F3

The nominal charges in YbTi6CoSbAuF36 are Yb +3, Ti +4, Co +3, Sb +3, Au +3 and F -1.

The state of this polymorph that was run is F3-1.

The modes are from r²SCAN+rVV10 with a Hubbard U of 1.29 eV on Au, 4.57 eV on Co and 3.39 eV on Yb, and the response to a field from HSE06, in our DFT code. The log of the vibrations tells of the spins and the U.

A single crystal shows a mode's Raman tensor entry by entry. With the laser polarised along i and the analyser along j, a line's area goes as the square of the entry ij, summed over a degenerate mode's partners, times (ν₀ − ν)⁴ (n + 1)/ν, as in a powder. The tensors are those calculated for the Raman spectrum, in the Cartesian axes of the relaxed cell, and are printed in its log.

The largest area is that of the mode at 664 cm⁻¹ (A) in the geometry zz, where the squared entry is 4.8871 Å⁴/amu. With that as 100, at 532 nm and 300 K, the areas are:

| cm⁻¹ | Symmetry | xx | yy | zz | yz | xz | xy |
| --- | --- | --- | --- | --- | --- | --- | --- |
| 41.7 | A | 24.6 | 1.6 | 1.4 | 0.2 | 2.8 | 2.4 |
| 45.3 | A | 2.0 | 1.6 | 0.1 | 4.0 | 0.2 | 1.9 |
| 47.6 | A | 1.8 | 14.4 | 0.3 | 0.4 | 0.0 | 0.9 |
| 55.3 | A | 5.9 | 7.8 | 0.1 | 0.0 | 0.0 | 0.0 |
| 56.9 | A | 4.2 | 0.7 | 1.9 | 0.2 | 0.0 | 0.0 |
| 62.7 | A | 1.9 | 0.7 | 6.6 | 0.1 | 0.0 | 2.7 |
| 68.7 | A | 3.7 | 0.7 | 16.3 | 2.0 | 0.5 | 0.3 |
| 70.9 | A | 0.0 | 4.7 | 0.0 | 0.1 | 0.5 | 2.3 |
| 72.1 | A | 0.1 | 0.8 | 0.8 | 0.1 | 0.7 | 0.1 |
| 75.1 | A | 5.0 | 0.1 | 8.8 | 1.0 | 0.6 | 0.4 |
| 75.8 | A | 23.3 | 0.0 | 0.1 | 7.0 | 0.8 | 1.6 |
| 85.4 | A | 5.3 | 0.5 | 0.3 | 0.1 | 0.0 | 0.7 |
| 87.6 | A | 0.3 | 0.2 | 5.4 | 0.1 | 1.2 | 0.1 |
| 89.1 | A | 0.5 | 1.8 | 15.3 | 0.0 | 1.3 | 0.3 |
| 92.5 | A | 1.2 | 1.6 | 2.9 | 0.9 | 0.0 | 1.2 |
| 93.9 | A | 0.2 | 0.0 | 1.3 | 7.3 | 0.2 | 1.9 |
| 97.5 | A | 0.2 | 0.1 | 2.2 | 2.4 | 0.3 | 0.0 |
| 101.8 | A | 5.8 | 0.6 | 2.8 | 0.1 | 0.2 | 0.0 |
| 104.3 | A | 0.5 | 0.1 | 0.7 | 0.8 | 0.1 | 1.2 |
| 105.6 | A | 1.8 | 0.8 | 1.4 | 3.3 | 0.9 | 1.6 |
| 108.5 | A | 0.0 | 9.8 | 0.7 | 0.2 | 0.1 | 0.2 |
| 111.7 | A | 0.3 | 6.8 | 2.7 | 0.1 | 0.2 | 0.4 |
| 114.8 | A | 1.7 | 1.9 | 6.0 | 0.1 | 0.8 | 0.2 |
| 118.8 | A | 1.9 | 0.2 | 3.7 | 0.0 | 0.5 | 0.2 |
| 125.0 | A | 7.0 | 1.5 | 3.0 | 3.3 | 0.0 | 0.1 |
| 125.6 | A | 0.6 | 0.0 | 0.2 | 0.4 | 0.2 | 0.1 |
| 128.5 | A | 0.1 | 0.2 | 3.1 | 0.0 | 0.4 | 0.1 |
| 131.0 | A | 1.9 | 0.0 | 1.4 | 0.0 | 0.0 | 2.9 |
| 133.0 | A | 0.1 | 0.1 | 7.3 | 3.6 | 0.4 | 0.0 |
| 136.8 | A | 2.5 | 4.4 | 3.3 | 0.1 | 1.5 | 0.5 |
| 138.7 | A | 0.1 | 0.8 | 1.3 | 0.3 | 0.5 | 0.3 |
| 142.3 | A | 6.5 | 0.0 | 1.0 | 1.0 | 3.7 | 0.1 |
| 150.1 | A | 3.3 | 0.6 | 0.7 | 0.4 | 0.3 | 0.2 |
| 151.1 | A | 0.9 | 5.4 | 1.2 | 1.4 | 0.3 | 0.0 |
| 152.2 | A | 0.1 | 1.9 | 4.1 | 0.3 | 1.0 | 0.4 |
| 153.3 | A | 0.1 | 0.0 | 0.1 | 1.3 | 2.1 | 0.4 |
| 158.5 | A | 0.0 | 0.6 | 1.3 | 2.0 | 0.0 | 1.1 |
| 162.5 | A | 0.6 | 0.4 | 1.7 | 1.4 | 0.7 | 0.4 |
| 163.5 | A | 0.2 | 0.8 | 0.7 | 0.2 | 0.0 | 0.1 |
| 165.1 | A | 0.9 | 0.6 | 0.5 | 0.4 | 0.2 | 1.8 |
| 169.0 | A | 0.2 | 1.5 | 1.8 | 0.0 | 1.2 | 2.9 |
| 173.0 | A | 0.0 | 0.1 | 0.0 | 0.1 | 0.3 | 1.8 |
| 177.8 | A | 0.5 | 2.8 | 4.4 | 0.0 | 0.2 | 0.7 |
| 180.0 | A | 5.6 | 4.1 | 0.3 | 2.1 | 3.6 | 1.2 |
| 183.6 | A | 2.5 | 0.7 | 0.3 | 2.0 | 1.0 | 0.0 |
| 185.1 | A | 0.0 | 2.8 | 0.8 | 0.2 | 0.2 | 1.2 |
| 191.4 | A | 1.3 | 3.7 | 1.3 | 0.2 | 1.4 | 0.7 |
| 193.2 | A | 0.0 | 0.0 | 0.0 | 0.0 | 0.3 | 1.6 |
| 196.2 | A | 1.9 | 0.1 | 1.5 | 0.0 | 1.9 | 0.9 |
| 197.3 | A | 1.6 | 7.9 | 0.1 | 0.0 | 2.8 | 0.2 |
| 198.9 | A | 1.5 | 1.9 | 0.5 | 4.1 | 0.6 | 0.9 |
| 205.6 | A | 0.2 | 0.8 | 8.4 | 0.2 | 0.3 | 0.3 |
| 209.5 | A | 0.4 | 5.5 | 4.2 | 1.5 | 0.9 | 0.8 |
| 212.8 | A | 5.0 | 2.8 | 1.6 | 0.3 | 0.2 | 0.6 |
| 217.4 | A | 1.4 | 0.1 | 0.1 | 1.4 | 3.2 | 1.4 |
| 221.0 | A | 0.4 | 11.4 | 1.4 | 0.0 | 0.0 | 0.2 |
| 222.2 | A | 0.2 | 1.4 | 3.2 | 1.5 | 0.3 | 0.6 |
| 225.4 | A | 2.8 | 33.2 | 0.0 | 2.4 | 5.1 | 0.2 |
| 230.2 | A | 0.3 | 0.0 | 0.2 | 0.7 | 0.0 | 0.9 |
| 233.5 | A | 0.3 | 1.5 | 7.6 | 4.6 | 1.5 | 2.2 |
| 238.2 | A | 2.0 | 3.1 | 4.6 | 2.3 | 1.9 | 2.4 |
| 241.2 | A | 0.4 | 0.1 | 0.5 | 3.0 | 1.5 | 0.0 |
| 241.8 | A | 3.7 | 0.2 | 2.6 | 3.5 | 2.6 | 0.0 |
| 248.2 | A | 0.8 | 1.5 | 6.0 | 1.1 | 0.8 | 0.0 |
| 250.7 | A | 0.2 | 0.0 | 0.0 | 0.0 | 4.4 | 0.3 |
| 252.5 | A | 3.6 | 4.6 | 1.4 | 0.2 | 0.3 | 0.6 |
| 257.6 | A | 0.6 | 0.0 | 1.6 | 2.5 | 0.0 | 2.6 |
| 261.4 | A | 1.9 | 0.1 | 0.1 | 0.2 | 0.2 | 0.1 |
| 264.7 | A | 1.8 | 2.5 | 1.2 | 0.7 | 2.7 | 0.2 |
| 270.4 | A | 0.8 | 1.8 | 2.1 | 0.7 | 0.0 | 2.8 |
| 273.0 | A | 1.8 | 4.5 | 6.0 | 2.1 | 1.9 | 0.9 |
| 277.2 | A | 5.4 | 0.2 | 0.3 | 2.4 | 0.0 | 0.1 |
| 280.0 | A | 5.1 | 2.1 | 0.1 | 0.0 | 1.3 | 1.9 |
| 281.5 | A | 0.9 | 0.5 | 0.5 | 2.9 | 0.9 | 1.0 |
| 286.1 | A | 3.6 | 0.2 | 3.5 | 1.9 | 1.2 | 0.0 |
| 287.4 | A | 7.7 | 3.4 | 3.0 | 0.3 | 0.0 | 1.3 |
| 291.3 | A | 0.7 | 0.0 | 0.3 | 0.7 | 0.8 | 0.1 |
| 292.5 | A | 0.4 | 2.4 | 4.7 | 0.4 | 0.1 | 3.4 |
| 296.1 | A | 1.4 | 0.1 | 1.6 | 0.0 | 0.0 | 3.1 |
| 297.7 | A | 0.0 | 0.2 | 0.1 | 0.3 | 2.5 | 0.2 |
| 298.7 | A | 1.3 | 9.0 | 0.2 | 0.4 | 0.2 | 0.6 |
| 301.7 | A | 0.1 | 1.2 | 0.1 | 0.0 | 3.3 | 2.2 |
| 304.6 | A | 2.8 | 0.2 | 8.9 | 0.4 | 0.1 | 2.1 |
| 308.2 | A | 0.8 | 0.1 | 0.3 | 1.0 | 0.8 | 1.4 |
| 314.4 | A | 2.9 | 0.1 | 10.5 | 0.0 | 1.2 | 0.0 |
| 316.6 | A | 0.0 | 0.8 | 16.2 | 1.9 | 1.0 | 0.1 |
| 317.7 | A | 2.5 | 0.2 | 0.2 | 0.0 | 0.0 | 0.1 |
| 322.0 | A | 0.9 | 0.7 | 0.2 | 0.1 | 0.9 | 0.1 |
| 326.4 | A | 0.2 | 0.2 | 3.9 | 0.1 | 1.4 | 0.2 |
| 327.3 | A | 0.1 | 0.4 | 0.1 | 0.3 | 0.4 | 0.0 |
| 335.1 | A | 1.4 | 0.3 | 0.6 | 0.3 | 0.3 | 0.3 |
| 340.1 | A | 12.6 | 2.9 | 1.9 | 1.0 | 0.0 | 0.0 |
| 340.8 | A | 2.5 | 0.2 | 0.4 | 0.0 | 0.0 | 0.4 |
| 350.1 | A | 0.9 | 0.6 | 1.8 | 0.3 | 0.2 | 0.0 |
| 353.4 | A | 1.9 | 1.3 | 1.6 | 0.2 | 0.2 | 1.3 |
| 356.8 | A | 0.3 | 1.3 | 1.1 | 0.3 | 0.0 | 1.0 |
| 379.6 | A | 12.7 | 5.3 | 4.4 | 0.3 | 0.8 | 0.5 |
| 384.9 | A | 0.5 | 0.4 | 0.5 | 2.9 | 0.0 | 0.7 |
| 389.6 | A | 1.6 | 0.0 | 0.2 | 0.1 | 0.0 | 0.1 |
| 433.1 | A | 0.1 | 4.0 | 1.1 | 3.0 | 0.3 | 0.5 |
| 438.0 | A | 6.0 | 9.1 | 9.2 | 0.1 | 0.2 | 1.0 |
| 444.2 | A | 8.1 | 0.1 | 3.3 | 0.0 | 0.0 | 0.0 |
| 447.1 | A | 9.5 | 1.8 | 2.6 | 0.2 | 0.1 | 1.3 |
| 466.9 | A | 0.6 | 0.9 | 3.6 | 0.0 | 0.5 | 0.9 |
| 474.6 | A | 1.7 | 4.4 | 1.5 | 0.8 | 0.3 | 0.5 |
| 484.0 | A | 0.2 | 1.3 | 4.2 | 0.3 | 1.0 | 0.4 |
| 490.4 | A | 3.2 | 1.3 | 4.3 | 0.0 | 0.1 | 0.3 |
| 494.7 | A | 0.1 | 0.2 | 0.2 | 0.0 | 0.0 | 0.3 |
| 507.2 | A | 0.1 | 3.0 | 1.1 | 0.0 | 0.2 | 0.1 |
| 510.1 | A | 0.1 | 0.3 | 1.5 | 0.0 | 2.7 | 0.5 |
| 526.9 | A | 0.3 | 0.2 | 0.0 | 0.6 | 0.1 | 0.4 |
| 532.4 | A | 0.2 | 2.8 | 2.7 | 1.2 | 0.7 | 0.5 |
| 543.4 | A | 0.3 | 0.5 | 4.6 | 1.1 | 0.3 | 0.2 |
| 559.6 | A | 3.6 | 0.3 | 3.6 | 2.2 | 0.0 | 0.2 |
| 566.3 | A | 5.7 | 5.3 | 0.6 | 0.2 | 2.7 | 0.9 |
| 573.5 | A | 0.0 | 0.5 | 2.7 | 0.0 | 0.1 | 0.3 |
| 589.1 | A | 1.8 | 1.0 | 1.3 | 0.0 | 0.3 | 0.0 |
| 608.6 | A | 0.1 | 0.4 | 0.1 | 1.0 | 0.0 | 0.1 |
| 612.1 | A | 7.6 | 2.3 | 10.0 | 0.2 | 0.0 | 0.1 |
| 621.5 | A | 10.1 | 1.1 | 11.1 | 0.5 | 2.7 | 4.0 |
| 625.0 | A | 12.9 | 17.9 | 18.3 | 0.2 | 0.9 | 2.1 |
| 646.9 | A | 21.1 | 31.9 | 4.1 | 0.0 | 0.5 | 0.2 |
| 652.8 | A | 0.2 | 11.9 | 0.0 | 0.8 | 0.1 | 0.2 |
| 657.5 | A | 2.2 | 0.6 | 0.5 | 0.0 | 0.1 | 0.9 |
| 664.0 | A | 83.9 | 39.7 | 100.0 | 0.0 | 0.0 | 0.0 |
| 676.9 | A | 0.1 | 6.0 | 0.0 | 0.1 | 0.4 | 0.1 |
| 699.4 | A | 0.0 | 0.6 | 0.0 | 0.5 | 0.1 | 1.8 |
| 705.3 | A | 6.9 | 0.4 | 3.1 | 0.5 | 3.3 | 0.1 |
| 715.7 | A | 2.3 | 1.1 | 4.0 | 0.3 | 0.3 | 0.0 |
| 728.3 | A | 21.6 | 12.3 | 21.3 | 0.3 | 0.8 | 0.1 |
| 741.3 | A | 61.0 | 24.2 | 31.4 | 1.8 | 0.2 | 0.1 |
| 754.4 | A | 2.7 | 4.7 | 12.5 | 2.2 | 0.0 | 0.9 |
| 768.1 | A | 0.0 | 1.4 | 4.4 | 0.5 | 0.4 | 0.1 |
| 772.6 | A | 2.2 | 17.1 | 0.1 | 2.2 | 0.9 | 0.5 |
| 792.0 | A | 7.3 | 28.9 | 51.1 | 2.1 | 2.0 | 0.8 |

The polar modes' values are for transverse waves, and a geometry that makes a longitudinal or an oblique wave would shift them.

The Raman tensors are static ones, which hold for a laser well below the crystal's electronic transitions. On its k-mesh, r²SCAN+rVV10+U gives a gap of 2.08 eV and a smallest direct gap of 2.21 eV. The HSE06 run for the field gives a gap of 2.57 eV on its own mesh. The laser's 2.33 eV lies within the range of these gaps, so the light may be absorbed, and the scattering may be resonant or nearly so.

These gaps are only a guide to where absorption starts, since semilocal functionals tend to make gaps too small, a k-mesh can miss the band edges, and excitons are left out. The modes' frequencies and symmetries don't depend on the laser, but the strengths are those of scattering far from resonance, and a spectrum measured with this laser may have different ones.

A band gap doesn't give the energies of any transitions within the d shell of Au, the d shell of Co and the f shell of Yb, which can lie below it. One near the laser's energy could change the lines' strengths.

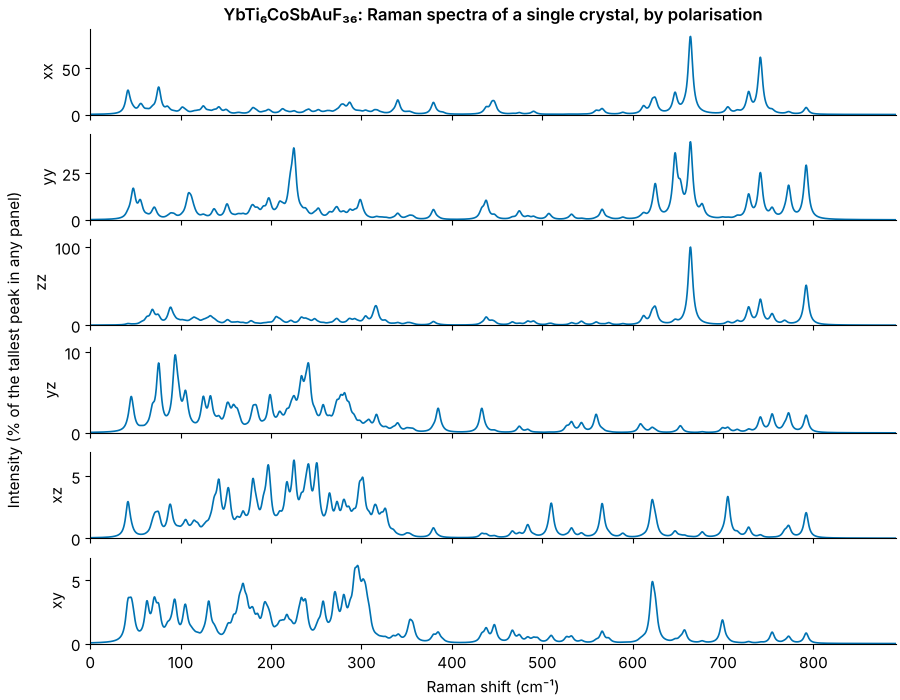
The Raman spectra of a single crystal of polymorph F3 of YbTi6CoSbAuF36 at 532 nm and 300 K, with resonance left out. Each panel's two letters are the Cartesian axes along which the incoming and the scattered light are polarised, and each has its own scale. Lines are drawn 6 cm⁻¹ wide.
